# Charges and bonding: CaTi2V4O15, polymorph S12

The nominal charges in CaTi2V4O15 are Ca +2, Ti +4, V +5 and O -2.

It is one ordered structure, in space group C2.

Bader's analysis divides space at the surfaces across which the electron density has no gradient, so that each nucleus has a basin. The basins were found in the density of all electrons, rebuilt from the projector-augmented waves, with the weights of Yu and Trinkle in critic2. The smooth valence density was then added up in them, since a grid can't resolve the cusps at the nuclei.

The cell has 22 atoms, and these vectors in Å, which fix the axes x, y and z and all fractional coordinates: a₁ = (0.0000, -5.3401, 0.0000); a₂ = (-7.5638, 2.6700, 0.0062); a₃ = (-2.8384, 2.6700, -7.7255). The density is that of r²SCAN+rVV10 in VASP at 600 eV, on a 5×3×3 mesh of k-points, and is tabulated on a grid of 80×120×128 points.

```
       N       E                     dE             d eps       ncg     rms          rms(c)
DAV:   1    -0.254592127389E+03   -0.25459E+03   -0.44416E+00  9160   0.248E+01    0.299E+00
DAV:   2    -0.254540191817E+03    0.51936E-01   -0.11998E+00  9176   0.211E+01    0.262E+00
DAV:   3    -0.254449818208E+03    0.90374E-01   -0.29022E-01  9144   0.115E+01    0.897E-01
DAV:   4    -0.254453091941E+03   -0.32737E-02   -0.62381E-02  9600   0.246E+00    0.548E-01
DAV:   5    -0.254453418675E+03   -0.32673E-03   -0.11605E-02  9872   0.101E+00    0.356E-01
DAV:   6    -0.254453806863E+03   -0.38819E-03   -0.37285E-03  9584   0.549E-01    0.113E-01
DAV:   7    -0.254453863095E+03   -0.56231E-04   -0.11406E-03  9336   0.338E-01    0.516E-02
DAV:   8    -0.254453881446E+03   -0.18351E-04   -0.32171E-04  8080   0.196E-01    0.198E-02
DAV:   9    -0.254453887507E+03   -0.60612E-05   -0.10494E-04  6560   0.113E-01    0.148E-02
DAV:  10    -0.254453888494E+03   -0.98695E-06   -0.34853E-05  4968   0.574E-02
   1 F= -.25445389E+03 E0= -.25445389E+03  d E =-.324752E-50
```

This is critic2's table, with the atoms in order of atomic number. Volumes are in bohr³, each of 0.14818 Å³. The last column has the valence electrons in each basin, and the columns cp, ncp and mult, which label the sites, aren't used. Nor are Pop and Lap, the sums of the whole density and its Laplacian, which the cusps spoil.

```
* Integrated atomic properties
# Integrable properties 1 to 4
# Id   cp   ncp   Name  Z   mult     Volume            Pop             Lap          electrons
  1    1    1      O    8   --   1.08157882E+02  8.96300330E+00  2.60419566E+00  6.99936349E+00
  2    2    2      O    8   --   1.28383010E+02  8.85784193E+00 -2.75820982E-01  6.88778806E+00
  3    3    2      O    8   --   1.28418830E+02  8.86519994E+00  8.80244081E-01  6.88824738E+00
  4    4    3      O    8   --   1.36914995E+02  9.10400710E+00 -1.38376988E-01  7.04933719E+00
  5    5    1      O    8   --   1.07269318E+02  8.95975179E+00 -8.54692978E-01  6.99670402E+00
  6    6    4      O    8   --   1.12197486E+02  8.98417537E+00  5.82365534E-01  6.98771956E+00
  7    7    5      O    8   --   1.08982157E+02  9.05710476E+00 -2.76580650E-01  7.03969666E+00
  8    8    3      O    8   --   1.36901272E+02  9.07550324E+00  7.78188321E-01  7.04934272E+00
  9    9    6      O    8   --   1.00121362E+02  9.07193625E+00  1.38975397E+00  7.05890311E+00
  10   10   6      O    8   --   1.00505386E+02  9.10291279E+00  1.33368072E+01  7.06003210E+00
  11   11   7      O    8   --   1.05748798E+02  9.04143245E+00  5.51923934E-01  7.07357186E+00
  12   12   8      O    8   --   1.11732545E+02  9.10342629E+00  6.90488582E-03  7.11479620E+00
  13   13   4      O    8   --   1.11313074E+02  8.98725875E+00  8.19321719E-01  6.98483181E+00
  14   14   7      O    8   --   1.06719871E+02  9.05303400E+00  1.05537373E+00  7.07607635E+00
  15   15   8      O    8   --   1.12804603E+02  9.12510460E+00 -1.56899981E+00  7.11810648E+00
  16   16   9      Ca   20  --   7.99710060E+01  2.24888952E+01 -1.03633516E+01  8.36104304E+00
  17   17   10     Ti   22  --   4.70008713E+01  1.93769021E+01  3.62008772E+00  9.62336323E+00
  18   18   10     Ti   22  --   4.70376035E+01  1.99980218E+01 -1.85708704E-01  9.62415821E+00
  19   19   11     V    23  --   5.49830641E+01  2.05291383E+01 -3.16684400E-01  1.07738550E+01
  20   20   12     V    23  --   5.32128153E+01  2.29482859E+01 -3.51606422E+00  1.07295510E+01
  21   21   11     V    23  --   5.48804056E+01  2.12606535E+01 -1.12203905E+00  1.07739640E+01
  22   22   12     V    23  --   5.31487320E+01  2.44344370E+01 -7.00684738E+00  1.07295483E+01
------------------------------------------------------------------------------------------------
  Sum                            2.10640509E+03  2.86388026E+02 -9.60831414E-12  1.76000000E+02
```

critic2 took 3.7 s, reading the grids included, with 16 threads (AMD EPYC).

The basins hold 176.000 of the cell's 176 valence electrons, and fill 312.14 of its 312.14 Å³. An atom's charge is the valence count that the calculation gives it, less the electrons N in its basin. Its radius is that of a sphere of the basin's volume.

| Site | Atoms | Fractional position | Valence | N | Charge (e) | Volume (Å³) | Radius (Å) |
| --- | --- | --- | --- | --- | --- | --- | --- |
| Ca | 1 | 0.611 0.000 0.000 | 10 | 8.361 | +1.639 | 11.85 | 1.41 |
| Ti | 2 | 0.418 0.250 0.602 | 12 | 9.624 | +2.376 | 6.97 | 1.18 |
| V1 | 2 | 0.941 0.690 0.140 | 13 | 10.774 | +2.226 | 8.14 | 1.25 |
| V2 | 2 | 0.201 0.776 0.663 | 13 | 10.730 | +2.270 | 7.88 | 1.23 |
| O1 | 2 | 0.342 0.796 0.504 | 6 | 6.998 | -0.998 | 15.96 | 1.56 |
| O2 | 2 | 0.071 0.186 0.057 | 6 | 6.888 | -0.888 | 19.03 | 1.66 |
| O3 | 2 | 0.215 0.557 0.829 | 6 | 7.049 | -1.049 | 20.29 | 1.69 |
| O4 | 2 | 0.514 0.214 0.425 | 6 | 6.986 | -0.986 | 16.56 | 1.58 |
| O5 | 1 | 0.467 0.500 0.500 | 6 | 7.040 | -1.040 | 16.15 | 1.57 |
| O6 | 2 | 0.359 0.958 0.735 | 6 | 7.059 | -1.059 | 14.86 | 1.53 |
| O7 | 2 | 0.796 0.255 0.739 | 6 | 7.075 | -1.075 | 15.74 | 1.55 |
| O8 | 2 | 0.291 0.765 0.179 | 6 | 7.116 | -1.116 | 16.64 | 1.58 |

For an error bar the charges were found again in r²SCAN with lighter settings: 500 eV, a 3×2×2 mesh, a grid of 64×96×108 points and no rVV10.

```
* Integrated atomic properties
# Integrable properties 1 to 4
# Id   cp   ncp   Name  Z   mult     Volume            Pop             Lap          electrons
  1    1    1      O    8   --   1.08021538E+02  8.95643557E+00  1.98006423E+00  6.99365850E+00
  2    2    2      O    8   --   1.28443991E+02  8.85411687E+00 -9.57845215E-01  6.88188630E+00
  3    3    2      O    8   --   1.28445696E+02  9.10910425E+00 -3.21742936E+00  6.88224682E+00
  4    4    3      O    8   --   1.36371694E+02  8.98416403E+00  1.22470033E-01  7.04189367E+00
  5    5    1      O    8   --   1.06971654E+02  8.92237887E+00 -5.91065988E-01  6.99035987E+00
  6    6    4      O    8   --   1.12312648E+02  8.96512368E+00  4.71530037E-01  6.98252279E+00
  7    7    5      O    8   --   1.08420276E+02  9.32703663E+00  8.15914253E-01  7.03389361E+00
  8    8    3      O    8   --   1.36271122E+02  9.01325975E+00 -1.30592024E+00  7.04170578E+00
  9    9    6      O    8   --   9.98620027E+01  9.06609982E+00  1.67869309E-01  7.05350939E+00
  10   10   6      O    8   --   1.00343036E+02  9.01103084E+00 -1.46298268E+01  7.05497546E+00
  11   11   7      O    8   --   1.05575185E+02  9.04704189E+00  5.36980111E-01  7.06837631E+00
  12   12   8      O    8   --   1.11551328E+02  9.04159530E+00 -9.25227800E-01  7.10962222E+00
  13   13   4      O    8   --   1.11580708E+02  8.96462361E+00  3.16249356E-01  6.97939064E+00
  14   14   7      O    8   --   1.06717426E+02  9.01091999E+00 -2.61356817E+00  7.07121496E+00
  15   15   8      O    8   --   1.12621537E+02  9.05911752E+00 -4.59952529E+00  7.11326214E+00
  16   16   9      Ca   20  --   8.03071951E+01  2.47314569E+01  1.55971197E+01  8.36298976E+00
  17   17   10     Ti   22  --   4.71631847E+01  2.23290112E+01  3.85130947E+00  9.62933013E+00
  18   18   10     Ti   22  --   4.72365552E+01  2.15318847E+01  8.86470409E-01  9.63054568E+00
  19   19   11     V    23  --   5.53811308E+01  2.21477373E+01  3.10822776E+00  1.07914042E+01
  20   20   12     V    23  --   5.36594436E+01  1.99144134E+01 -4.32860083E-01  1.07475586E+01
  21   21   11     V    23  --   5.52532506E+01  2.12096225E+01  7.43221778E-01  1.07916788E+01
  22   22   12     V    23  --   5.35793042E+01  1.98804678E+01  6.71774276E-01  1.07477973E+01
  23    --   --    ??   --  --   9.28091744E-02  8.72716953E-05  4.69504163E-02  8.72839916E-05
  24    --   --    ??   --  --   2.22371786E-01  8.62652985E-05 -4.28822227E-02  8.55679464E-05
------------------------------------------------------------------------------------------------
  Sum                            2.10640509E+03  2.87076816E+02 -1.19864743E-11  1.75999996E+02
```

critic2 took 1.9 s, reading the grids included, with 16 threads (Intel(R) Xeon(R) Processor).

Then they were found with those settings in the hybrid HSE06.

```
       N       E                     dE             d eps       ncg     rms          rms(c)
DAV:   1    -0.247810115154E+03   -0.24781E+03   -0.40109E+00  3240   0.308E+01    0.340E+00
DAV:   2    -0.247640851905E+03    0.16926E+00   -0.46328E-01  3304   0.109E+01    0.180E+00
DAV:   3    -0.247628519012E+03    0.12333E-01   -0.24329E-01  3322   0.613E+00    0.176E+00
DAV:   4    -0.247624807535E+03    0.37115E-02   -0.44563E-02  3226   0.290E+00    0.131E+00
DAV:   5    -0.247620462377E+03    0.43452E-02   -0.17799E-02  2800   0.135E+00    0.861E-01
DAV:   6    -0.247620642513E+03   -0.18014E-03   -0.61610E-03  2462   0.856E-01    0.608E-01
DAV:   7    -0.247620053760E+03    0.58875E-03   -0.70854E-04  1378   0.526E-01    0.451E-01
DAV:   8    -0.247619952122E+03    0.10164E-03   -0.74739E-04  1378   0.403E-01    0.341E-01
DAV:   9    -0.247619915701E+03    0.36421E-04   -0.54528E-04  1344   0.413E-01    0.256E-01
DAV:  10    -0.247619923877E+03   -0.81759E-05   -0.55095E-04  1344   0.314E-01    0.192E-01
DAV:  11    -0.247619948211E+03   -0.24334E-04   -0.40524E-04  1330   0.375E-01    0.144E-01
DAV:  12    -0.247619975883E+03   -0.27672E-04   -0.33379E-04  1312   0.255E-01    0.108E-01
DAV:  13    -0.247620002377E+03   -0.26494E-04   -0.26838E-04  1286   0.299E-01    0.809E-02
DAV:  14    -0.247620025003E+03   -0.22626E-04   -0.21141E-04  1274   0.207E-01
   1 F= -.24762003E+03 E0= -.24762003E+03  d E =-.957807E-35
```

```
* Integrated atomic properties
# Integrable properties 1 to 4
# Id   cp   ncp   Name  Z   mult     Volume            Pop             Lap          electrons
  1    1    1      O    8   --   1.08235928E+02  8.98722634E+00  1.87787331E+00  7.02436093E+00
  2    2    2      O    8   --   1.28470238E+02  8.86827390E+00 -9.27138736E-01  6.89630284E+00
  3    3    2      O    8   --   1.28537030E+02  9.12317513E+00 -2.55055830E+00  6.89665010E+00
  4    4    3      O    8   --   1.36741008E+02  9.01460018E+00  6.65148950E-02  7.07229490E+00
  5    5    1      O    8   --   1.07159585E+02  8.95325353E+00 -4.72214992E-01  7.02113022E+00
  6    6    4      O    8   --   1.12582504E+02  8.99586863E+00  1.21163950E+00  7.01320409E+00
  7    7    5      O    8   --   1.08797233E+02  9.36612806E+00  9.48330392E-01  7.07288355E+00
  8    8    3      O    8   --   1.36638887E+02  9.04370009E+00 -1.14810487E+00  7.07212712E+00
  9    9    6      O    8   --   9.99919300E+01  9.09323155E+00  1.54587283E-01  7.08057867E+00
  10   10   6      O    8   --   1.00562097E+02  9.03841062E+00 -1.44137963E+01  7.08226520E+00
  11   11   7      O    8   --   1.05802300E+02  9.07791243E+00  4.43321733E-01  7.09903252E+00
  12   12   8      O    8   --   1.11812193E+02  9.07207818E+00 -1.09356726E+00  7.13989019E+00
  13   13   4      O    8   --   1.11880345E+02  8.99552330E+00 -9.37828098E-02  7.01022757E+00
  14   14   7      O    8   --   1.06966515E+02  9.04171558E+00 -2.64886422E+00  7.10177380E+00
  15   15   8      O    8   --   1.12871886E+02  9.08940975E+00 -3.87714873E+00  7.14334476E+00
  16   16   9      Ca   20  --   7.99316750E+01  2.47157605E+01  1.50153064E+01  8.34770998E+00
  17   17   10     Ti   22  --   4.66272207E+01  2.22533114E+01  2.31020293E+00  9.55355352E+00
  18   18   10     Ti   22  --   4.67116557E+01  2.14562358E+01  6.25940030E-01  9.55490230E+00
  19   19   11     V    23  --   5.48386473E+01  2.20849284E+01  3.28717200E+00  1.07284648E+01
  20   20   12     V    23  --   5.31135713E+01  1.98470264E+01 -4.65687231E-01  1.06799795E+01
  21   21   11     V    23  --   5.47102750E+01  2.11468523E+01  9.07354275E-01  1.07288843E+01
  22   22   12     V    23  --   5.30169175E+01  1.98131015E+01  8.02686900E-01  1.06802421E+01
  23    --   --    ??   --  --   1.06832546E-01  8.82592769E-05  4.64582253E-02  8.88149332E-05
  24    --   --    ??   --  --   2.98609953E-01  1.03776528E-04 -6.52445954E-03  1.03891471E-04
------------------------------------------------------------------------------------------------
  Sum                            2.10640509E+03  2.87077916E+02 -6.70646958E-12  1.75999996E+02
```

The error bar is the root of the sum of the squares of the two changes in each element's mean. It covers the settings and the choice between these two functionals, and not the choice of how to divide space.

| Element | First run (e) | Lighter settings (e) | HSE06 (e) | ± |
| --- | --- | --- | --- | --- |
| Ca | +1.639 | +1.637 | +1.652 | 0.015 |
| Ti | +2.376 | +2.370 | +2.446 | 0.076 |
| V | +2.248 | +2.230 | +2.296 | 0.068 |
| O | -1.026 | -1.020 | -1.048 | 0.029 |

Hirshfeld's rule divides space otherwise. It shares the density at each point among the atoms in proportion to their free, neutral densities, and usually gives smaller charges. Here it was applied to the smooth valence density of the first run.

```
* Integrated atomic properties
# Integrable properties 1 to 4
# Id   cp   ncp   Name  Z   mult     Volume            Pop             Lap          electrons
  1    1    1      O    8   --   6.26261045E+01  8.23632477E+00 -1.94215326E+00  6.27512316E+00
  2    2    2      O    8   --   7.52710230E+01  8.22176863E+00 -1.68509709E+00  6.25390302E+00
  3    3    2      O    8   --   7.52710231E+01  8.22866732E+00 -1.69291285E+00  6.25390306E+00
  4    4    3      O    8   --   7.10564890E+01  8.33714151E+00 -1.99171800E+00  6.28542921E+00
  5    5    1      O    8   --   6.26261104E+01  8.23573355E+00 -1.94729978E+00  6.27512365E+00
  6    6    4      O    8   --   6.51982112E+01  8.27094294E+00 -1.89813811E+00  6.27690135E+00
  7    7    5      O    8   --   6.28941932E+01  8.33166124E+00 -2.00811206E+00  6.31550389E+00
  8    8    3      O    8   --   7.10564902E+01  8.30863183E+00 -1.98925769E+00  6.28542918E+00
  9    9    6      O    8   --   5.97705201E+01  8.30283777E+00 -2.09847979E+00  6.29243815E+00
  10   10   6      O    8   --   5.97705141E+01  8.33268568E+00 -2.09009535E+00  6.29243789E+00
  11   11   7      O    8   --   6.04339109E+01  8.25124557E+00 -2.14273948E+00  6.28601922E+00
  12   12   8      O    8   --   6.13586447E+01  8.29377643E+00 -2.19676206E+00  6.30773632E+00
  13   13   4      O    8   --   6.51982071E+01  8.27691360E+00 -1.91362358E+00  6.27690128E+00
  14   14   7      O    8   --   6.04339112E+01  8.26034257E+00 -2.14606495E+00  6.28601905E+00
  15   15   8      O    8   --   6.13586270E+01  8.31214648E+00 -2.20139892E+00  6.30773831E+00
  16   16   9      Ca   20  --   1.75794501E+02  2.37361560E+01  4.03079568E+00  9.60607297E+00
  17   17   10     Ti   22  --   1.44753834E+02  2.11185428E+01  5.02369192E+00  1.13611063E+01
  18   18   10     Ti   22  --   1.44753743E+02  2.17388629E+01  5.00566000E+00  1.13611014E+01
  19   19   11     V    23  --   1.69094879E+02  2.21228284E+01  3.92413555E+00  1.23608291E+01
  20   20   12     V    23  --   1.64294702E+02  2.45652184E+01  4.04226541E+00  1.23397313E+01
  21   21   11     V    23  --   1.69094809E+02  2.28542302E+01  3.90772753E+00  1.23608245E+01
  22   22   12     V    23  --   1.64294637E+02  2.60513677E+01  4.00957687E+00  1.23397275E+01
------------------------------------------------------------------------------------------------
  Sum                            2.10640509E+03  2.86388026E+02 -1.15155885E-10  1.76000000E+02
```

critic2 took 11.7 s, reading the grids included, with 16 threads (AMD EPYC).

| Element | Valence | Mean N | Hirshfeld charge (e) | Bader charge (e) |
| --- | --- | --- | --- | --- |
| Ca | 10 | 9.606 | +0.394 | +1.639 |
| Ti | 12 | 11.361 | +0.639 | +2.376 |
| V | 13 | 12.350 | +0.650 | +2.248 |
| O | 6 | 6.285 | -0.285 | -1.026 |

The nominal charges are oxidation states that were assumed with the composition, and not calculated, so they need not be this structure's. Against them the mean Bader charges are Ca +1.64 for +2 (82%), Ti +2.38 for +4 (59%), V +2.25 for +5 (45%) and O -1.03 for -2 (51%).

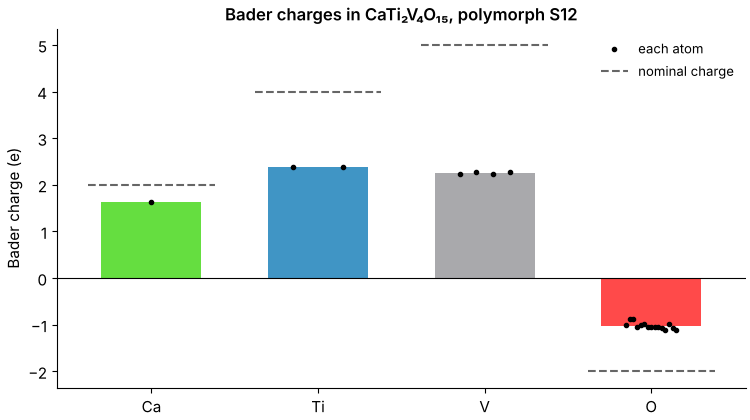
The Bader charge of each atom (dots) and each element's mean (bars), with the assumed nominal charges (dashed).

Neighbours are pairs with no third atom in the sphere that they span, and within 1.2 times either atom's nearest distance, with each distance scaled by the two covalent radii. A contact with under a fifth of the density of the densest one between the same elements is left out, as is one whose line dips twice. Along each pair's straight line the density of all electrons was interpolated, and its least value found. That lies close to the bond critical point of an unbent bond. It is low where closed shells touch, and higher where electrons are shared. Its place divides the distance into two radii.

| Pair | Distance (Å) | In the cell | Least density (e/Å³) | First radius (Å) | Second radius (Å) |
| --- | --- | --- | --- | --- | --- |
| V1–O2 | 1.620 | 2 | 1.775 | 0.84 | 0.78 |
| V2–O4 | 1.686 | 2 | 1.425 | 0.86 | 0.83 |
| V2–O1 | 1.687 | 2 | 1.410 | 0.86 | 0.83 |
| V2–O6 | 1.689 | 2 | 1.434 | 0.86 | 0.83 |
| V1–O7 | 1.709 | 2 | 1.330 | 0.87 | 0.84 |
| V1–O8 | 1.735 | 2 | 1.256 | 0.88 | 0.85 |
| V2–O3 | 1.760 | 2 | 1.155 | 0.90 | 0.86 |
| V1–O3 | 1.799 | 2 | 1.030 | 0.92 | 0.88 |
| Ti–O5 | 1.794 | 2 | 1.070 | 0.91 | 0.88 |
| Ti–O4 | 1.910 | 2 | 0.777 | 0.95 | 0.95 |
| Ti–O1 | 1.914 | 2 | 0.761 | 0.96 | 0.96 |
| Ti–O8 | 1.991 | 2 | 0.641 | 1.00 | 1.00 |
| Ti–O7 | 1.994 | 2 | 0.616 | 1.00 | 1.00 |
| Ti–O6 | 2.102 | 2 | 0.474 | 1.05 | 1.05 |
| Ca–O6 | 2.366 | 2 | 0.240 | 1.18 | 1.18 |
| Ca–O2 | 2.433 | 2 | 0.210 | 1.22 | 1.22 |
| Ca–O8 | 2.442 | 2 | 0.204 | 1.22 | 1.22 |
| Ca–O7 | 2.550 | 2 | 0.165 | 1.25 | 1.30 |

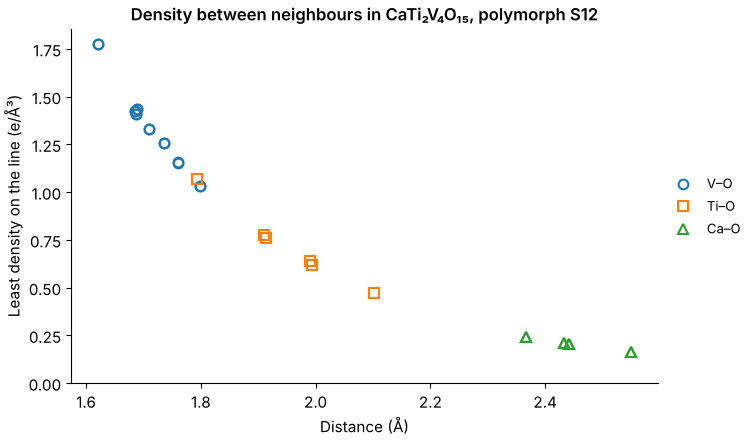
The least electron density on the straight line between each pair of neighbours, against their distance.

This is the density in e/Å³ along the densest contact of each pair of elements, against the share of the way from the first atom to the second.

| Share | V–O, 1.62 Å | Ti–O, 1.79 Å | Ca–O, 2.37 Å |
| --- | --- | --- | --- |
| 0.15 | 25 | 17.5 | 7.18 |
| 0.20 | 13.2 | 10.2 | 5.05 |
| 0.25 | 10 | 7.56 | 3.26 |
| 0.30 | 6.9 | 4.92 | 1.81 |
| 0.35 | 4.43 | 2.98 | 0.94 |
| 0.40 | 2.9 | 1.83 | 0.494 |
| 0.45 | 2.1 | 1.26 | 0.295 |
| 0.50 | 1.79 | 1.07 | 0.24 |
| 0.55 | 1.84 | 1.15 | 0.28 |
| 0.60 | 2.15 | 1.45 | 0.408 |
| 0.65 | 2.72 | 1.99 | 0.662 |
| 0.70 | 3.58 | 2.81 | 1.14 |
| 0.75 | 4.72 | 4 | 1.97 |
| 0.80 | 6.1 | 5.52 | 3.38 |
| 0.85 | 8.37 | 7.47 | 5.43 |

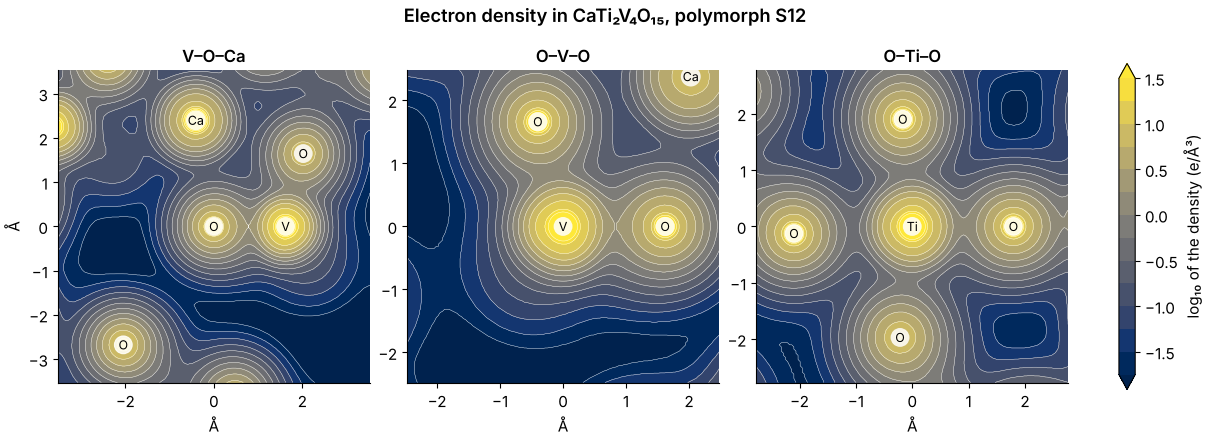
The density of all electrons in planes through V–O–Ca, O–V–O and O–Ti–O, with contours a quarter of a decade apart. Atoms within 0.35 Å of a plane are labelled.

The electron localisation function, ELF, is near 1 where electrons pair, 0.5 in a uniform gas, and near 0 between closed shells. It was found from the smooth valence orbitals on a grid of 32×48×54 points, so it is only qualitative near a nucleus, and means nothing inside the cores. These are its values along the same lines.

| Share | V–O | Ti–O | Ca–O |
| --- | --- | --- | --- |
| 0.25 | 0.71 | 0.81 | 0.86 |
| 0.30 | 0.70 | 0.80 | 0.84 |
| 0.35 | 0.61 | 0.67 | 0.71 |
| 0.40 | 0.47 | 0.44 | 0.35 |
| 0.45 | 0.35 | 0.26 | 0.10 |
| 0.50 | 0.35 | 0.24 | 0.07 |
| 0.55 | 0.47 | 0.42 | 0.17 |
| 0.60 | 0.65 | 0.64 | 0.49 |
| 0.65 | 0.76 | 0.79 | 0.76 |
| 0.70 | 0.77 | 0.83 | 0.84 |
| 0.75 | 0.73 | 0.81 | 0.86 |

| Pair | Mean ELF where the density is least |
| --- | --- |
| V–O | 0.31 |
| Ti–O | 0.20 |
| Ca–O | 0.06 |

Its maxima above 0.6 that lie over 0.45 Å from every nucleus mark bonding pairs, lone pairs, or the closed outer shell of an anion or a cation. One this close to a heavy atom can lie inside its core. In a void with almost no density the function is unreliable. Those over 0.5 Å beyond the nearest atom's covalent radius aren't listed. This is the highest beside each site.

| Nearest site | ELF | Fractional position | Distance (Å) | Next nearest | Its distance (Å) |
| --- | --- | --- | --- | --- | --- |
| O2 | 0.87 | 0.062 0.146 0.130 | 0.58 | V1 | 2.20 |
| Ca | 0.87 | 0.500 0.958 0.981 | 0.59 | O6 | 2.03 |
| O8 | 0.86 | 0.406 0.188 0.889 | 0.61 | Ca | 1.91 |
| O3 | 0.86 | 0.281 0.583 0.889 | 0.60 | V2 | 1.96 |
| O6 | 0.86 | 0.438 0.958 0.796 | 0.56 | Ca | 1.83 |
| O4 | 0.86 | 0.406 0.188 0.389 | 0.58 | V2 | 1.99 |
| O7 | 0.85 | 0.812 0.729 0.333 | 0.57 | Ti | 1.66 |
| O1 | 0.85 | 0.312 0.771 0.444 | 0.59 | Ti | 1.60 |
| Ti | 0.85 | 0.375 0.271 0.630 | 0.48 | O8 | 1.60 |
| O5 | 0.84 | 0.406 0.562 0.463 | 0.61 | Ti | 1.44 |
| V1 | 0.83 | 0.969 0.646 0.204 | 0.53 | O3 | 1.65 |
| V2 | 0.83 | 0.156 0.771 0.704 | 0.47 | O4 | 1.58 |

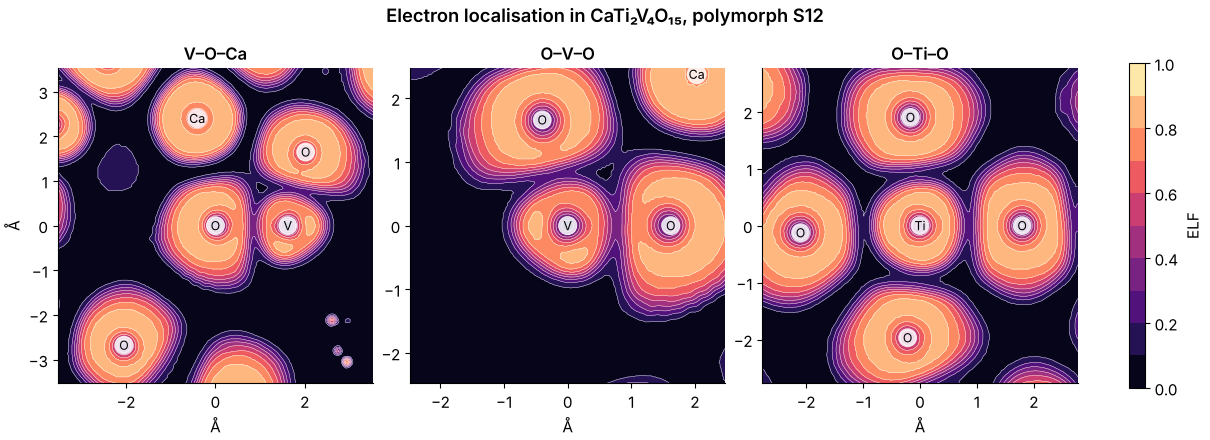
The electron localisation function of the valence electrons in planes through V–O–Ca, O–V–O and O–Ti–O. Atoms within 0.35 Å of a plane are labelled, and values inside their cores mean nothing. Any specks or ragged edges where the density is low are numerical noise.

VASP averages an electron's electrostatic energy in the smooth density over a small sphere round each nucleus. Between atoms of one element, a lower energy tends to bind the core electrons more tightly. It isn't a core level, which also feels exchange and correlation, and the true shape of the atom's own shells inside its sphere. So calculated core levels can split by more or less. These are VASP's values in eV, with the atoms in order of atomic number.

```
 average (electrostatic) potential at core
       1-121.5596       2-121.3237       3-121.3237       4-121.7365       5-121.5596
       6-121.5399       7-121.3115       8-121.7365       9-121.3497      10-121.3497
      11-121.4509      12-121.2898      13-121.5399      14-121.4509      15-121.2898
      16 -99.6886      17-107.8065      18-107.8065      19-105.1332      20-105.3632
      21-105.1332      22-105.3632
```

| Site | Energy at the core (eV) | Below the element's mean (eV) | Madelung potential of the Bader charges (V) | Of the nominal charges (V) |
| --- | --- | --- | --- | --- |
| Ca | -99.689 | 0.00 | -15.15 | -23.07 |
| Ti | -107.806 | 0.00 | -25.55 | -45.78 |
| V1 | -105.133 | -0.11 | -24.73 | -52.69 |
| V2 | -105.363 | +0.12 | -25.69 | -53.68 |
| O1 | -121.560 | +0.11 | +13.96 | +28.21 |
| O2 | -121.324 | -0.13 | +11.32 | +24.83 |
| O3 | -121.737 | +0.28 | +14.75 | +32.61 |
| O4 | -121.540 | +0.09 | +13.71 | +27.85 |
| O5 | -121.311 | -0.14 | +14.95 | +26.27 |
| O6 | -121.350 | -0.10 | +14.22 | +26.05 |
| O7 | -121.451 | 0.00 | +15.02 | +28.00 |
| O8 | -121.290 | -0.16 | +15.27 | +27.64 |

The Madelung potentials are Ewald sums over point charges at the other nuclei. A higher one binds electrons more tightly, but it leaves out the atom's own charge and the shapes of its neighbours, so it need not follow small shifts. Their energy, E = ½ Σ qV, is -13.43 eV per atom with the Bader charges and -52.48 with the nominal ones.
